# The search for the structures of Na2Cu4TeCl8

The nominal charges in Na2Cu4TeCl8 are Na +1, Cu +2, Te -2 and Cl -1. A search relaxed 31137 starts, in cells of up to 60 atoms, and found 3154 distinct states, numbered from the lowest. These energies come from a learned interatomic potential, not from DFT, and are for static structures at zero pressure. They are in meV per atom above the lowest state. A structure is given by its space group, its conventional cell in Å and degrees, and one atom of each site, with its Wyckoff position and fractional coordinates. Wave vectors and meshes refer to the primitive cell that was calculated, which isn't always the one printed. An atom's neighbours are those within 1.2 times the distance of its nearest, with each distance scaled by the two atoms' covalent radii, and any within the sum of those radii.

## The course of the search

Of the states, 64 lie within 5 meV/atom of the lowest, 394 within 10, 1787 within 25, 2931 within 50 and 3151 within 100. After the first search, 3 more lineages each began from starts of their own, and then all were merged. Before the merger the first search ended at +1.4 meV/atom, and the others at +1.4, 0.0 and +3.5. No start reached the lowest state directly: it came from changing or reordering another, so a lower state may well exist. Within 50 meV/atom of it, starts reached 2927 states, 2263 of them only once and 121 twice. By the Chao1 estimate about 20979 more in that range were missed.

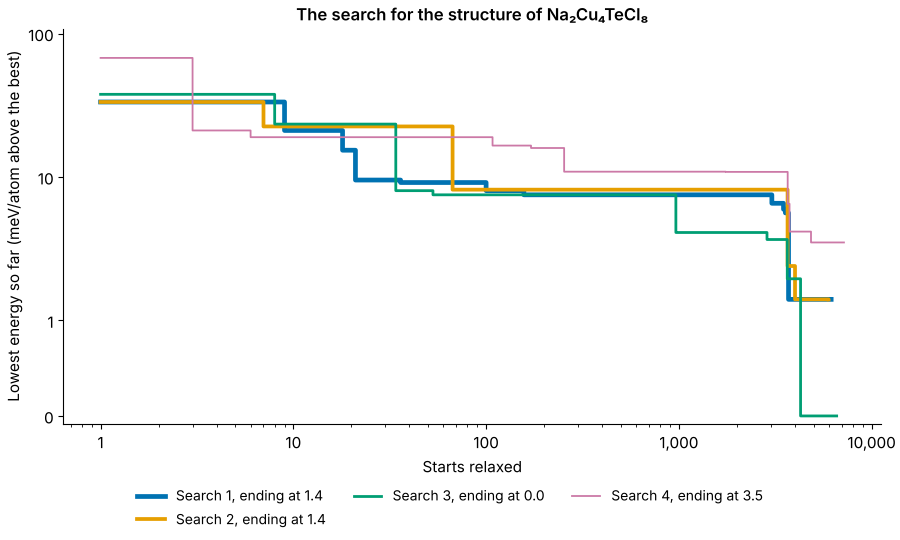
The lowest energy against the number of starts in 4 independent searches, which ended at 1.4, 1.4, 0.0 and 3.5 meV/atom above the lowest state. They were then merged, and 3,960 more starts, not shown, found nothing lower. The energy axis is linear up to 1 meV/atom and logarithmic above.

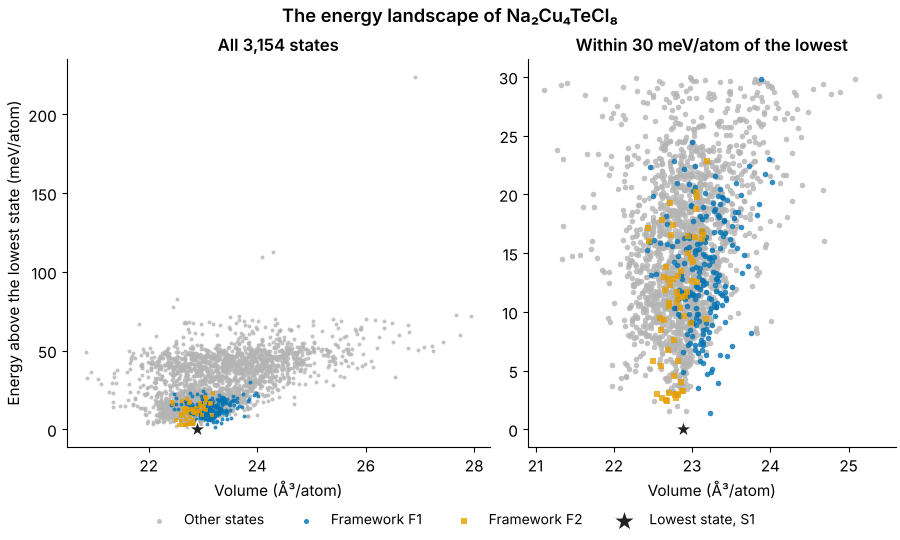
The energy and volume of the 3,154 states that the search relaxed fully, of which 1,930 lie within 30 meV/atom of the lowest. The lowest, S1, has space group P21 and 22.89 Å³/atom. Only the lower starts were followed to the end, so high states are under-counted. A framework's colour marks any state that loosely matches its geometry, in a cell of any size.

## The low-lying structures

S1, with 30 atoms in the cell that was calculated:
P21; a 6.802, b 13.790, c 7.337, α 90.0, β 93.9, γ 90.0
Na 2a 0.237 0.263 0.261
Na 2a 0.729 0.001 0.146
Cu 2a 0.880 0.596 0.161
Cu 2a 0.763 0.392 0.099
Cu 2a 0.485 0.526 0.396
Cu 2a 0.675 0.226 0.861
Te 2a 0.244 0.789 0.444
Cl 2a 0.932 0.692 0.432
Cl 2a 0.476 0.338 0.010
Cl 2a 0.048 0.446 0.192
Cl 2a 0.538 0.588 0.126
Cl 2a 0.902 0.437 0.692
Cl 2a 0.585 0.886 0.469
Cl 2a 0.549 0.140 0.374
Cl 2a 0.941 0.173 0.055
Na has 6 or 7 Cl at 2.73–3.09 Å; Cu has 2 to 4 Te/Cl at 2.14–2.49 Å; Te–Cl contacts of 2.45–2.78 Å.
Volume 22.89 Å³/atom. Energy 0.0 meV/atom.
By those neighbours, the Na polyhedra share corners and edges with one another and form a three-dimensional network; the Cu polyhedra share corners with one another and form sheets. All the bonds between cations and anions together form a three-dimensional network.

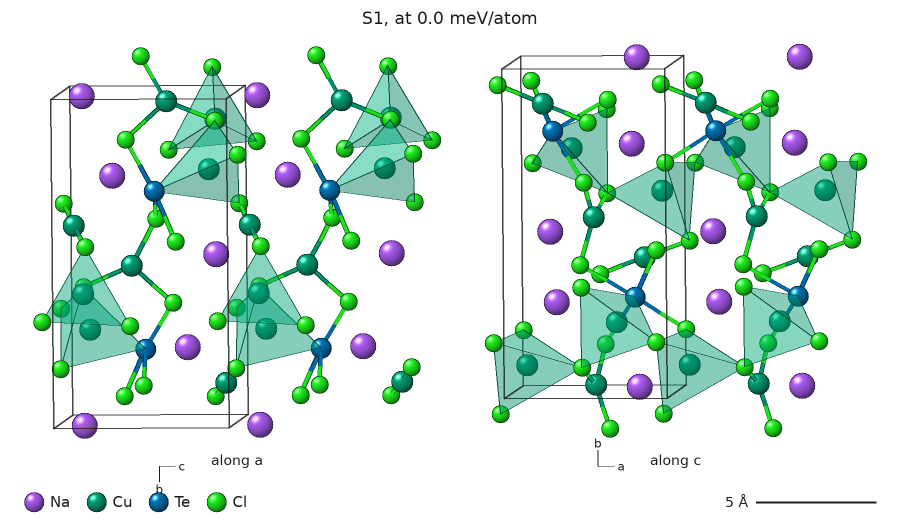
S1, at 0.0 meV/atom, seen along a (left) and along c (right), with its conventional cell outlined. Polyhedra are drawn round Cu where four to nine neighbours enclose it, and the bonds of Na are left out.

S2, with 15 atoms in the cell that was calculated:
P1; a 6.897, b 7.384, c 7.533, α 104.8, β 106.1, γ 97.2
Na 0.515 0.755 0.260
Na 0.937 0.450 0.811
Cu 0.375 0.256 0.868
Cu 0.721 0.343 0.216
Cu 0.049 0.046 0.083
Cu 0.416 0.422 0.516
Te 0.454 0.932 0.775
Cl 0.757 0.041 0.165
Cl 0.193 0.807 0.967
Cl 0.707 0.548 0.500
Cl 0.161 0.303 0.587
Cl 0.206 0.346 0.099
Cl 0.667 0.519 0.004
Cl 0.712 0.049 0.640
Cl 0.203 0.806 0.459
Na has 6 or 7 Cl at 2.68–3.20 Å; Cu has 2 to 4 Te/Cl at 2.13–2.49 Å; Te–Cl contacts of 2.39–2.46 Å.
Volume 23.22 Å³/atom. Energy +1.4 meV/atom.
By those neighbours, the Na polyhedra share corners and edges with one another and form a three-dimensional network; the Cu polyhedra share corners with one another and form sheets. All the bonds between cations and anions together form a three-dimensional network.

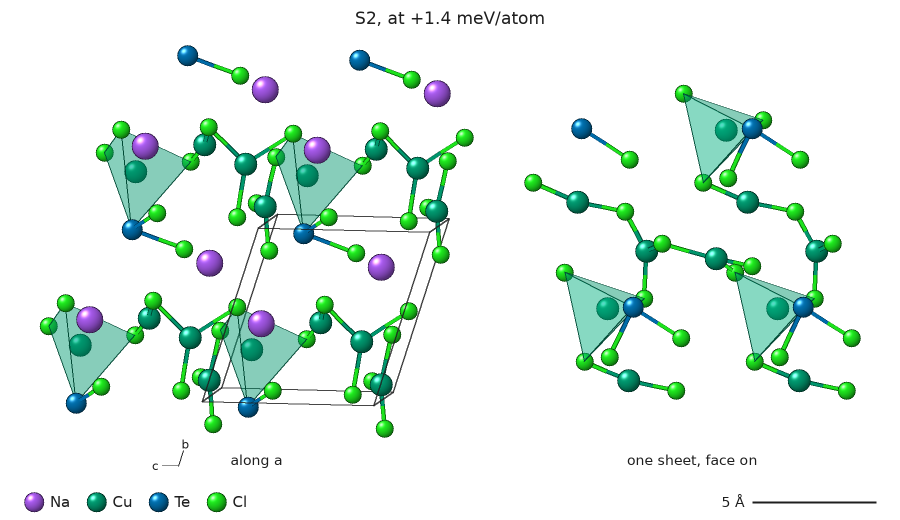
S2, at +1.4 meV/atom, seen along a (left) and as one sheet, face on (right), with its conventional cell outlined. Polyhedra are drawn round Cu where four to nine neighbours enclose it, and the bonds of Na are left out.

S3, with 30 atoms in the cell that was calculated:
P21; a 6.759, b 13.790, c 7.388, α 90.0, β 93.3, γ 90.0
Na 2a 0.835 0.524 0.214
Na 2a 0.369 0.495 0.740
Cu 2a 0.636 0.153 0.655
Cu 2a 0.747 0.700 0.744
Cu 2a 0.287 0.699 0.996
Cu 2a 0.857 0.279 0.486
Te 2a 0.665 0.877 0.738
Cl 2a 0.418 0.118 0.029
Cl 2a 0.380 0.095 0.502
Cl 2a 0.112 0.424 0.995
Cl 2a 0.377 0.863 0.942
Cl 2a 0.949 0.918 0.519
Cl 2a 0.554 0.341 0.570
Cl 2a 0.929 0.186 0.777
Cl 2a 0.914 0.163 0.275
Na has 6 Cl at 2.73–3.00 Å; Cu has 2 or 4 Te/Cl at 2.16–2.52 Å; Te–Cl contacts of 2.50–2.69 Å.
Volume 22.92 Å³/atom. Energy +1.5 meV/atom.
By those neighbours, the Na polyhedra share corners with one another and form sheets; the Cu polyhedra share corners with one another and form sheets. All the bonds between cations and anions together form a three-dimensional network.

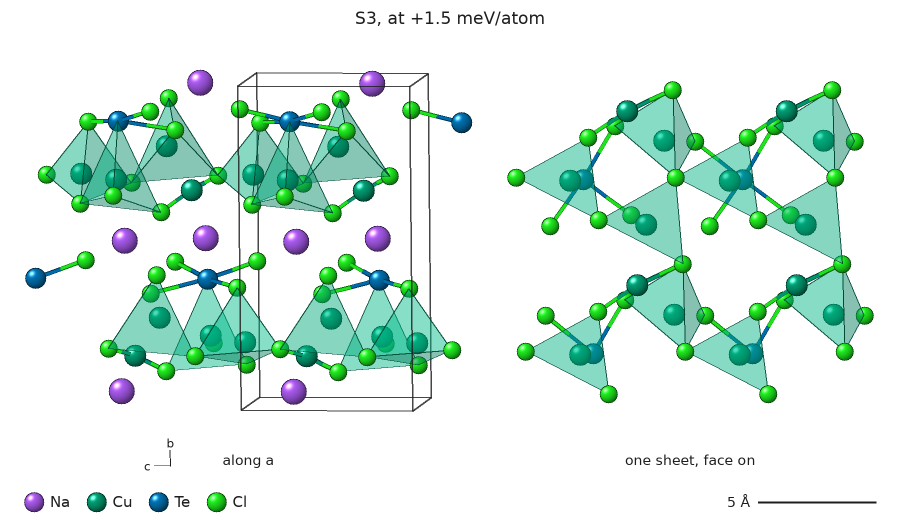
S3, at +1.5 meV/atom, seen along a (left) and as one sheet, face on (right), with its conventional cell outlined. Polyhedra are drawn round Cu where four to nine neighbours enclose it, and the bonds of Na are left out.

S4, with 30 atoms in the cell that was calculated:
P1; a 8.503, b 9.091, c 9.285, α 79.9, β 75.2, γ 83.0
Na 0.005 0.032 0.312
Na 0.775 0.479 0.457
Na 0.396 0.100 0.902
Na 0.986 0.791 0.897
Cu 0.088 0.190 0.632
Cu 0.295 0.411 0.259
Cu 0.490 0.148 0.349
Cu 0.284 0.883 0.594
Cu 0.646 0.814 0.698
Cu 0.603 0.708 0.122
Cu 0.484 0.524 0.793
Cu 0.774 0.381 0.097
Te 0.408 0.767 0.361
Te 0.956 0.314 0.857
Cl 0.040 0.037 0.007
Cl 0.197 0.371 0.921
Cl 0.072 0.328 0.400
Cl 0.946 0.569 0.720
Cl 0.370 0.119 0.611
Cl 0.356 0.063 0.211
Cl 0.008 0.957 0.612
Cl 0.735 0.225 0.323
Cl 0.417 0.511 0.486
Cl 0.702 0.788 0.462
Cl 0.651 0.886 0.910
Cl 0.164 0.729 0.293
Cl 0.860 0.600 0.148
Cl 0.650 0.324 0.747
Cl 0.503 0.484 0.081
Cl 0.330 0.736 0.811
Na has 6 Cl at 2.70–3.10 Å; Cu has 2 to 4 Te/Cl at 2.15–2.51 Å; Te–Cl contacts of 2.40–2.76 Å.
Volume 22.70 Å³/atom. Energy +1.6 meV/atom.
By those neighbours, the Na polyhedra share corners and edges with one another and form a three-dimensional network; the Cu polyhedra share corners and edges with one another and form sheets. All the bonds between cations and anions together form a three-dimensional network.

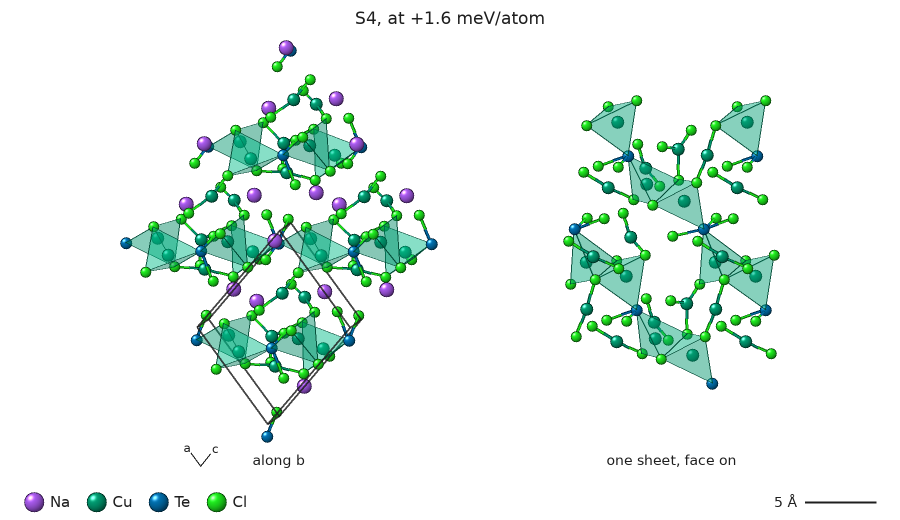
S4, at +1.6 meV/atom, seen along b (left) and as one sheet, face on (right), with its conventional cell outlined. Polyhedra are drawn round Cu where four to nine neighbours enclose it, and the bonds of Na are left out.

S5, with 30 atoms in the cell that was calculated:
P1; a 6.812, b 7.301, c 13.809, α 92.2, β 91.0, γ 94.4
Na 0.718 0.743 0.734
Na 0.273 0.248 0.233
Na 0.234 0.644 0.000
Na 0.742 0.350 0.495
Cu 0.378 0.660 0.393
Cu 0.242 0.571 0.607
Cu 0.748 0.408 0.110
Cu 0.611 0.323 0.901
Cu 0.104 0.972 0.472
Cu 0.013 0.122 0.980
Cu 0.167 0.348 0.770
Cu 0.850 0.662 0.279
Te 0.756 0.956 0.213
Te 0.226 0.028 0.713
Cl 0.448 0.945 0.308
Cl 0.957 0.486 0.661
Cl 0.037 0.502 0.165
Cl 0.550 0.044 0.813
Cl 0.528 0.658 0.556
Cl 0.460 0.311 0.055
Cl 0.049 0.669 0.420
Cl 0.375 0.140 0.552
Cl 0.956 0.377 0.909
Cl 0.604 0.808 0.065
Cl 0.091 0.973 0.110
Cl 0.037 0.878 0.857
Cl 0.898 0.004 0.616
Cl 0.970 0.159 0.361
Cl 0.432 0.543 0.829
Cl 0.576 0.461 0.319
Na has 6 or 7 Cl at 2.71–3.31 Å; Cu has 2 to 4 Te/Cl at 2.14–2.50 Å; Te–Cl contacts of 2.45–2.71 Å.
Volume 22.80 Å³/atom. Energy +1.9 meV/atom.
By those neighbours, the Na polyhedra share corners and edges with one another and form a three-dimensional network; the Cu polyhedra share corners with one another and form sheets. All the bonds between cations and anions together form a three-dimensional network.

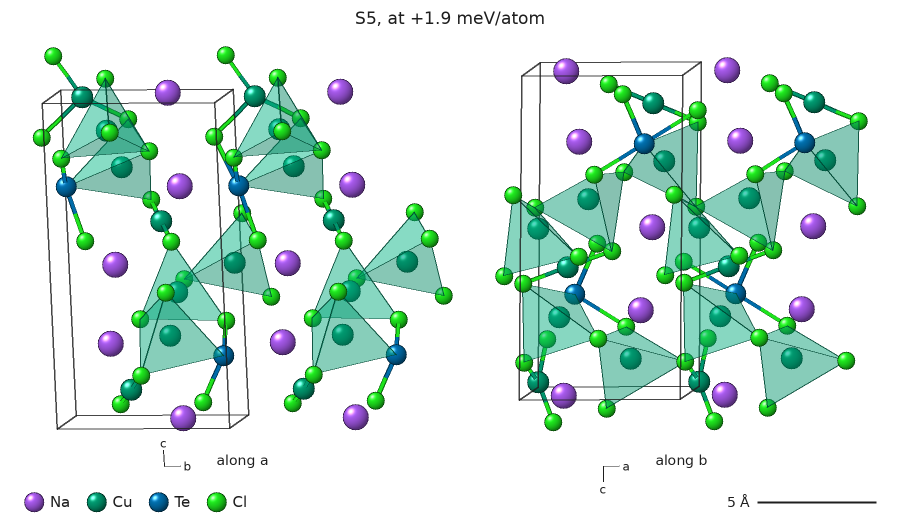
S5, at +1.9 meV/atom, seen along a (left) and along b (right), with its conventional cell outlined. Polyhedra are drawn round Cu where four to nine neighbours enclose it, and the bonds of Na are left out.

S6, with 30 atoms in the cell that was calculated:
P1; a 6.923, b 6.925, c 14.427, α 90.4, β 90.4, γ 102.5
Na 0.158 0.609 0.631
Na 0.617 0.150 0.131
Na 0.632 0.579 0.369
Na 0.587 0.626 0.870
Cu 0.153 0.996 0.758
Cu 0.005 0.145 0.258
Cu 0.871 0.251 0.905
Cu 0.256 0.862 0.405
Cu 0.981 0.611 0.130
Cu 0.618 0.974 0.630
Cu 0.117 0.050 0.003
Cu 0.056 0.109 0.503
Te 0.613 0.331 0.614
Te 0.338 0.607 0.114
Cl 0.936 0.905 0.623
Cl 0.913 0.929 0.123
Cl 0.915 0.390 0.501
Cl 0.398 0.908 0.001
Cl 0.846 0.405 0.252
Cl 0.412 0.838 0.752
Cl 0.913 0.951 0.868
Cl 0.958 0.906 0.368
Cl 0.259 0.382 0.967
Cl 0.389 0.252 0.467
Cl 0.768 0.446 0.006
Cl 0.454 0.761 0.506
Cl 0.327 0.310 0.220
Cl 0.317 0.319 0.720
Cl 0.843 0.437 0.758
Cl 0.444 0.836 0.258
Na has 6 Cl at 2.70–3.20 Å (uncounted ones from 3.28); Cu has 3 or 4 Te/Cl at 2.21–2.52 Å; Te–Cl contacts of 2.56–2.63 Å.
Volume 22.51 Å³/atom. Energy +2.4 meV/atom.
By those neighbours, the Na polyhedra share corners with one another and form a three-dimensional network; the Cu polyhedra share corners with one another and form a three-dimensional network. All the bonds between cations and anions together form a three-dimensional network.

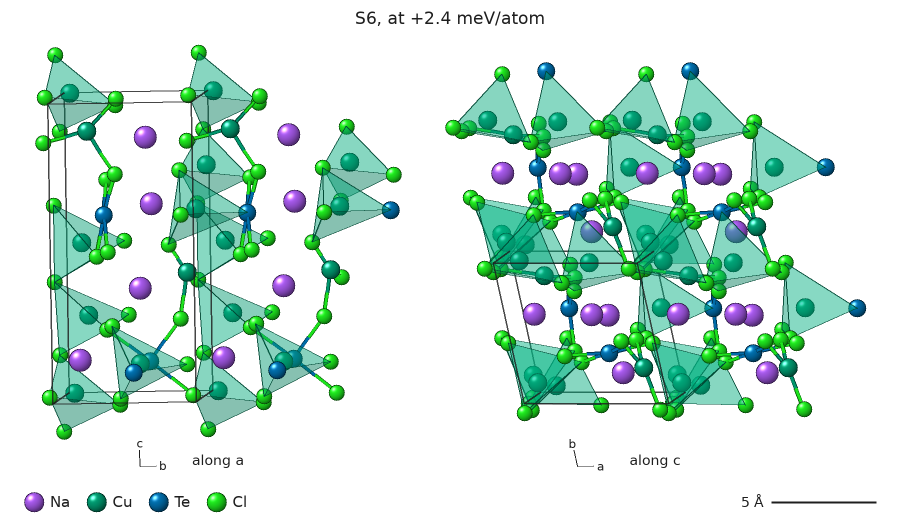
S6, at +2.4 meV/atom, seen along a (left) and along c (right), with its conventional cell outlined. Polyhedra are drawn round Cu where four to nine neighbours enclose it, and the bonds of Na are left out.

S7, with 30 atoms in the cell that was calculated:
P1; a 6.826, b 7.005, c 14.538, α 88.6, β 89.1, γ 78.3
Na 0.133 0.760 0.020
Na 0.606 0.767 0.270
Na 0.102 0.730 0.496
Na 0.581 0.769 0.783
Cu 0.031 0.263 0.153
Cu 0.304 0.423 0.261
Cu 0.587 0.396 0.024
Cu 0.893 0.261 0.395
Cu 0.981 0.219 0.655
Cu 0.154 0.503 0.721
Cu 0.557 0.380 0.526
Cu 0.130 0.377 0.898
Te 0.588 0.041 0.037
Te 0.540 0.031 0.541
Cl 0.250 0.062 0.439
Cl 0.889 0.980 0.148
Cl 0.942 0.471 0.281
Cl 0.420 0.542 0.392
Cl 0.916 0.461 0.029
Cl 0.790 0.972 0.394
Cl 0.359 0.109 0.197
Cl 0.419 0.598 0.140
Cl 0.290 0.054 0.928
Cl 0.866 0.933 0.651
Cl 0.889 0.427 0.784
Cl 0.393 0.540 0.897
Cl 0.886 0.439 0.534
Cl 0.813 0.949 0.903
Cl 0.331 0.090 0.686
Cl 0.385 0.597 0.639
Na has 6 or 7 Cl at 2.70–3.29 Å; Cu has 2 or 4 Te/Cl at 2.16–2.62 Å; Te–Cl contacts of 2.47–2.78 Å.
Volume 22.68 Å³/atom. Energy +2.4 meV/atom.
By those neighbours, the Na polyhedra share corners and edges with one another and form sheets; the Cu polyhedra share corners and edges with one another and form sheets. All the bonds between cations and anions together form a three-dimensional network.

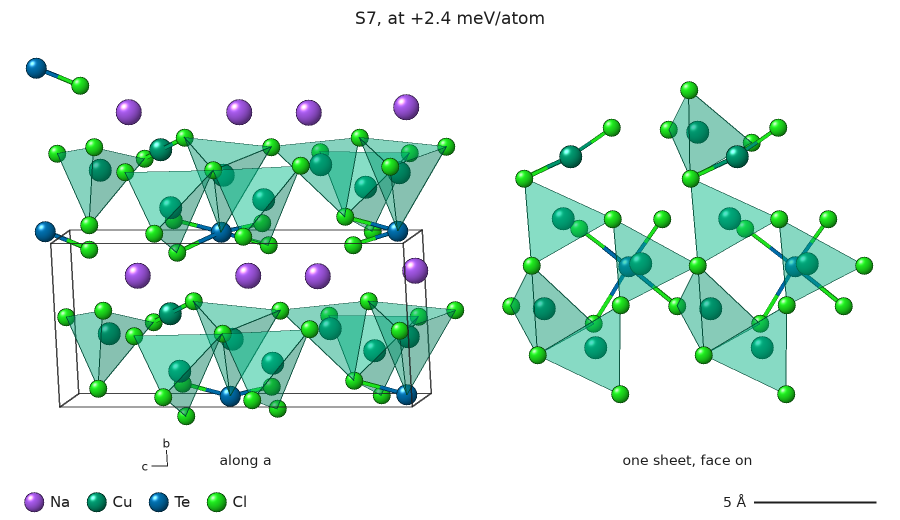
S7, at +2.4 meV/atom, seen along a (left) and as one sheet, face on (right), with its conventional cell outlined. Polyhedra are drawn round Cu where four to nine neighbours enclose it, and the bonds of Na are left out.

S8, with 15 atoms in the cell that was calculated:
P1; a 6.919, b 6.950, c 7.224, α 89.9, β 89.8, γ 78.1
Na 0.854 0.233 0.007
Na 0.365 0.213 0.550
Cu 0.044 0.708 0.325
Cu 0.681 0.547 0.522
Cu 0.409 0.578 0.062
Cu 0.067 0.715 0.812
Te 0.418 0.930 0.096
Cl 0.714 0.902 0.891
Cl 0.086 0.016 0.302
Cl 0.028 0.511 0.572
Cl 0.549 0.431 0.785
Cl 0.087 0.505 0.068
Cl 0.178 0.000 0.800
Cl 0.609 0.871 0.398
Cl 0.583 0.366 0.282
Na has 6 Cl at 2.76–3.15 Å; Cu has 3 or 4 Te/Cl at 2.23–2.58 Å; Te–Cl contacts of 2.50–2.70 Å.
Volume 22.66 Å³/atom. Energy +2.5 meV/atom.
By those neighbours, the Na polyhedra share corners with one another and form sheets; the Cu polyhedra share corners with one another and form sheets. All the bonds between cations and anions together form a three-dimensional network.

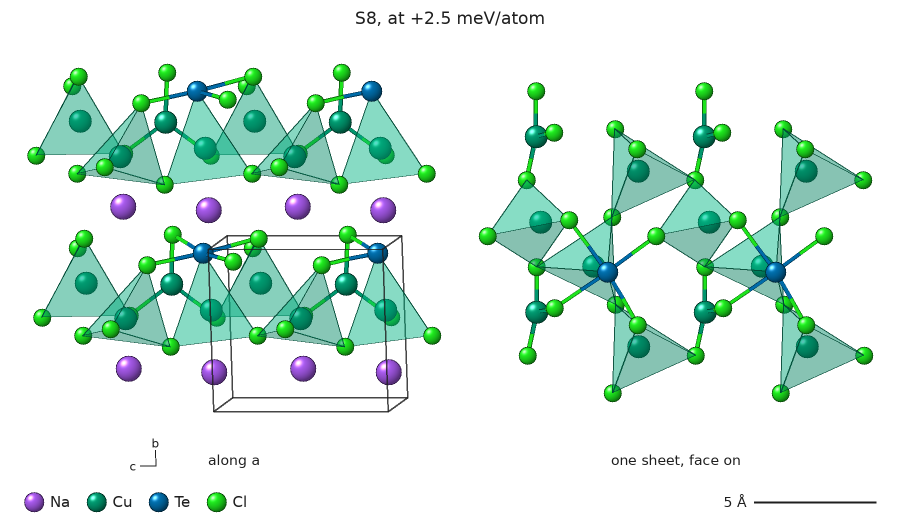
S8, at +2.5 meV/atom, seen along a (left) and as one sheet, face on (right), with its conventional cell outlined. Polyhedra are drawn round Cu where four to nine neighbours enclose it, and the bonds of Na are left out.

S9, with 30 atoms in the cell that was calculated:
P1; a 6.901, b 7.232, c 13.896, α 89.7, β 78.1, γ 89.4
Na 0.139 0.987 0.883
Na 0.640 0.449 0.892
Na 0.145 0.987 0.383
Na 0.619 0.438 0.396
Cu 0.035 0.673 0.635
Cu 0.297 0.471 0.741
Cu 0.591 0.936 0.712
Cu 0.951 0.173 0.640
Cu 0.943 0.675 0.147
Cu 0.309 0.473 0.226
Cu 0.585 0.928 0.211
Cu 0.919 0.188 0.145
Te 0.588 0.903 0.535
Te 0.575 0.896 0.035
Cl 0.292 0.119 0.545
Cl 0.912 0.689 0.991
Cl 0.966 0.418 0.741
Cl 0.451 0.208 0.789
Cl 0.920 0.915 0.742
Cl 0.822 0.193 0.499
Cl 0.383 0.604 0.568
Cl 0.416 0.714 0.817
Cl 0.276 0.097 0.051
Cl 0.908 0.694 0.495
Cl 0.961 0.426 0.246
Cl 0.444 0.209 0.281
Cl 0.906 0.929 0.249
Cl 0.815 0.192 0.001
Cl 0.387 0.594 0.064
Cl 0.410 0.709 0.317
Na has 6 Cl at 2.74–3.24 Å; Cu has 3 or 4 Te/Cl at 2.23–2.62 Å; Te–Cl contacts of 2.48–2.72 Å.
Volume 22.62 Å³/atom. Energy +2.7 meV/atom.
By those neighbours, the Na polyhedra share corners with one another and form sheets; the Cu polyhedra share corners and edges with one another and form sheets. All the bonds between cations and anions together form a three-dimensional network.

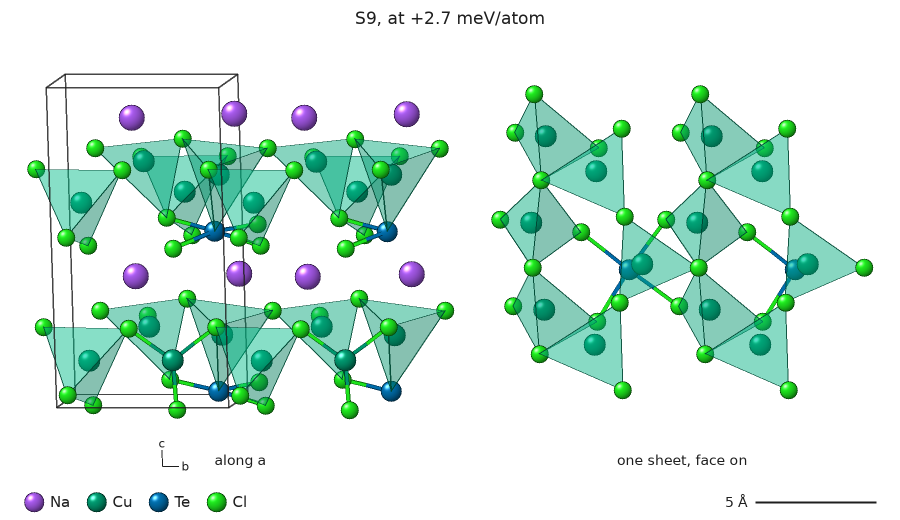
S9, at +2.7 meV/atom, seen along a (left) and as one sheet, face on (right), with its conventional cell outlined. Polyhedra are drawn round Cu where four to nine neighbours enclose it, and the bonds of Na are left out.

S10, with 30 atoms in the cell that was calculated:
P1; a 8.672, b 9.929, c 10.057, α 93.0, β 115.0, γ 114.8
Na 0.754 0.455 0.431
Na 0.777 0.979 0.399
Na 0.782 0.973 0.945
Na 0.801 0.487 0.903
Cu 0.280 0.318 0.004
Cu 0.465 0.638 0.113
Cu 0.415 0.534 0.466
Cu 0.278 0.007 0.200
Cu 0.300 0.770 0.462
Cu 0.453 0.139 0.612
Cu 0.419 0.037 0.959
Cu 0.343 0.608 0.798
Te 0.062 0.368 0.282
Te 0.068 0.886 0.767
Cl 0.072 0.623 0.727
Cl 0.002 0.109 0.795
Cl 0.482 0.000 0.432
Cl 0.557 0.889 0.087
Cl 0.510 0.739 0.673
Cl 0.999 0.815 0.000
Cl 0.138 0.456 0.051
Cl 0.625 0.667 0.373
Cl 0.086 0.127 0.247
Cl 0.988 0.603 0.298
Cl 0.506 0.500 0.940
Cl 0.559 0.391 0.594
Cl 0.477 0.226 0.156
Cl 0.979 0.300 0.486
Cl 0.126 0.964 0.551
Cl 0.633 0.167 0.870
Na has 5 or 6 Cl at 2.72–2.87 Å; Cu has 3 or 4 Te/Cl at 2.22–2.59 Å; Te–Cl contacts of 2.48–2.76 Å.
Volume 22.80 Å³/atom. Energy +2.7 meV/atom.
By those neighbours, the Na polyhedra share corners with one another and form sheets; the Cu polyhedra share corners and edges with one another and form sheets. All the bonds between cations and anions together form a three-dimensional network.

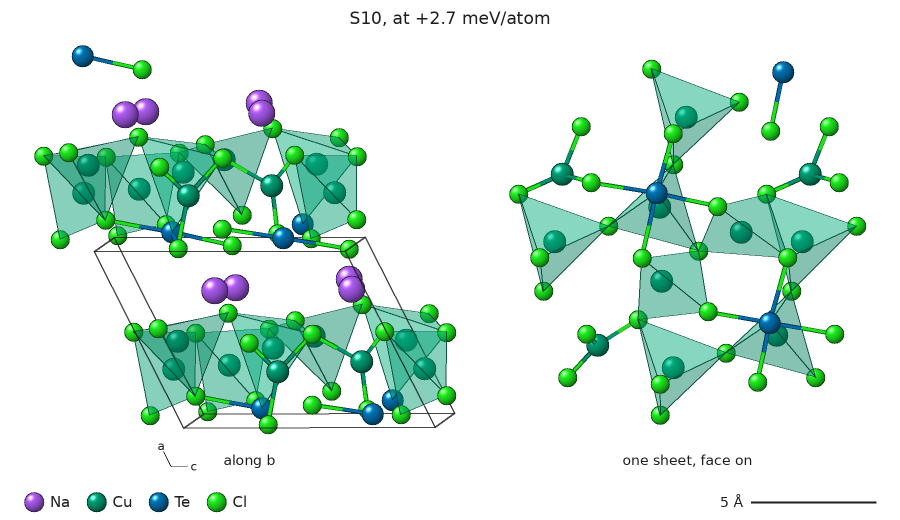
S10, at +2.7 meV/atom, seen along b (left) and as one sheet, face on (right), with its conventional cell outlined. Polyhedra are drawn round Cu where four to nine neighbours enclose it, and the bonds of Na are left out.

S11, with 30 atoms in the cell that was calculated:
P1; a 7.028, b 9.945, c 10.050, α 93.0, β 98.7, γ 98.5
Na 0.737 0.439 0.463
Na 0.746 0.933 0.513
Na 0.725 0.944 0.959
Na 0.762 0.433 0.999
Cu 0.266 0.402 0.709
Cu 0.417 0.114 0.632
Cu 0.383 0.194 0.260
Cu 0.242 0.154 0.955
Cu 0.243 0.844 0.149
Cu 0.422 0.605 0.130
Cu 0.380 0.697 0.762
Cu 0.307 0.587 0.390
Te 0.032 0.169 0.280
Te 0.026 0.687 0.766
Cl 0.044 0.938 0.812
Cl 0.964 0.914 0.217
Cl 0.471 0.772 0.322
Cl 0.517 0.914 0.705
Cl 0.442 0.031 0.095
Cl 0.952 0.712 0.520
Cl 0.091 0.122 0.525
Cl 0.591 0.170 0.459
Cl 0.041 0.435 0.322
Cl 0.953 0.413 0.717
Cl 0.450 0.264 0.827
Cl 0.528 0.407 0.200
Cl 0.469 0.540 0.600
Cl 0.959 0.206 0.012
Cl 0.100 0.633 0.035
Cl 0.594 0.668 0.956
Na has 5 or 6 Cl at 2.69–3.32 Å (uncounted ones from 3.39); Cu has 3 or 4 Te/Cl at 2.21–2.61 Å; Te–Cl contacts of 2.48–2.77 Å.
Volume 22.82 Å³/atom. Energy +3.0 meV/atom.
By those neighbours, the Na polyhedra share corners with one another and form sheets; the Cu polyhedra share corners and edges with one another and form sheets. All the bonds between cations and anions together form a three-dimensional network.

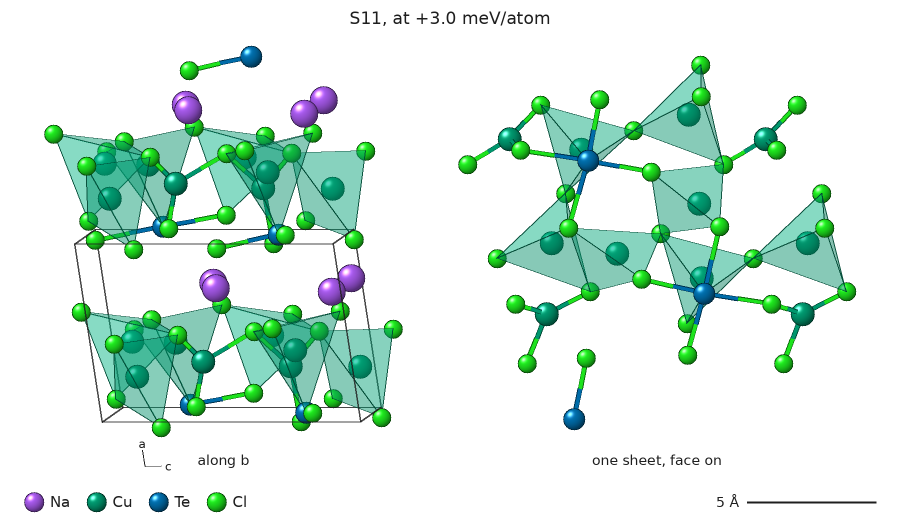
S11, at +3.0 meV/atom, seen along b (left) and as one sheet, face on (right), with its conventional cell outlined. Polyhedra are drawn round Cu where four to nine neighbours enclose it, and the bonds of Na are left out.

S12, with 30 atoms in the cell that was calculated:
P1; a 6.874, b 7.258, c 14.033, α 89.6, β 77.5, γ 89.3
Na 0.140 0.963 0.890
Na 0.625 0.429 0.897
Na 0.147 0.988 0.379
Na 0.588 0.414 0.400
Cu 0.071 0.698 0.640
Cu 0.310 0.471 0.736
Cu 0.597 0.938 0.711
Cu 0.080 0.195 0.667
Cu 0.936 0.674 0.152
Cu 0.295 0.474 0.228
Cu 0.583 0.916 0.212
Cu 0.909 0.190 0.147
Te 0.615 0.910 0.534
Te 0.575 0.886 0.037
Cl 0.305 0.132 0.532
Cl 0.911 0.675 0.996
Cl 0.957 0.446 0.749
Cl 0.434 0.200 0.790
Cl 0.929 0.932 0.743
Cl 0.825 0.189 0.494
Cl 0.394 0.597 0.572
Cl 0.431 0.709 0.816
Cl 0.278 0.089 0.051
Cl 0.924 0.708 0.502
Cl 0.948 0.423 0.250
Cl 0.440 0.204 0.273
Cl 0.903 0.928 0.249
Cl 0.816 0.182 0.003
Cl 0.381 0.589 0.065
Cl 0.405 0.701 0.319
Na has 6 Cl at 2.72–3.20 Å; Cu has 3 or 4 Te/Cl at 2.22–2.69 Å; Te–Cl contacts of 2.48–2.73 Å.
Volume 22.78 Å³/atom. Energy +3.0 meV/atom.
By those neighbours, the Na polyhedra share corners and edges with one another and form sheets; the Cu polyhedra share corners and edges with one another and form sheets. All the bonds between cations and anions together form a three-dimensional network.

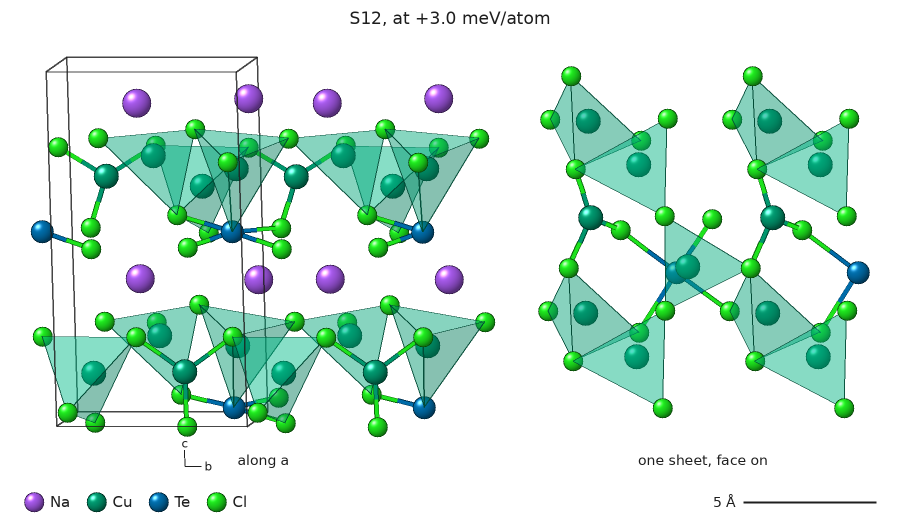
S12, at +3.0 meV/atom, seen along a (left) and as one sheet, face on (right), with its conventional cell outlined. Polyhedra are drawn round Cu where four to nine neighbours enclose it, and the bonds of Na are left out.

S13, with 15 atoms in the cell that was calculated:
P1; a 6.885, b 6.934, c 7.240, α 89.6, β 89.3, γ 78.2
Na 0.860 0.236 0.010
Na 0.371 0.211 0.552
Cu 0.982 0.726 0.332
Cu 0.702 0.527 0.527
Cu 0.413 0.576 0.067
Cu 0.061 0.716 0.826
Te 0.420 0.930 0.097
Cl 0.717 0.906 0.885
Cl 0.096 0.013 0.307
Cl 0.039 0.512 0.584
Cl 0.551 0.429 0.790
Cl 0.085 0.514 0.087
Cl 0.185 0.000 0.808
Cl 0.623 0.864 0.397
Cl 0.590 0.365 0.286
Na has 6 Cl at 2.74–3.13 Å; Cu has 4 Te/Cl at 2.29–2.50 Å; Te–Cl contacts of 2.52–2.65 Å.
Volume 22.56 Å³/atom. Energy +3.0 meV/atom.
By those neighbours, the Na polyhedra share corners with one another and form sheets; the Cu polyhedra share corners and edges with one another and form sheets. All the bonds between cations and anions together form a three-dimensional network.

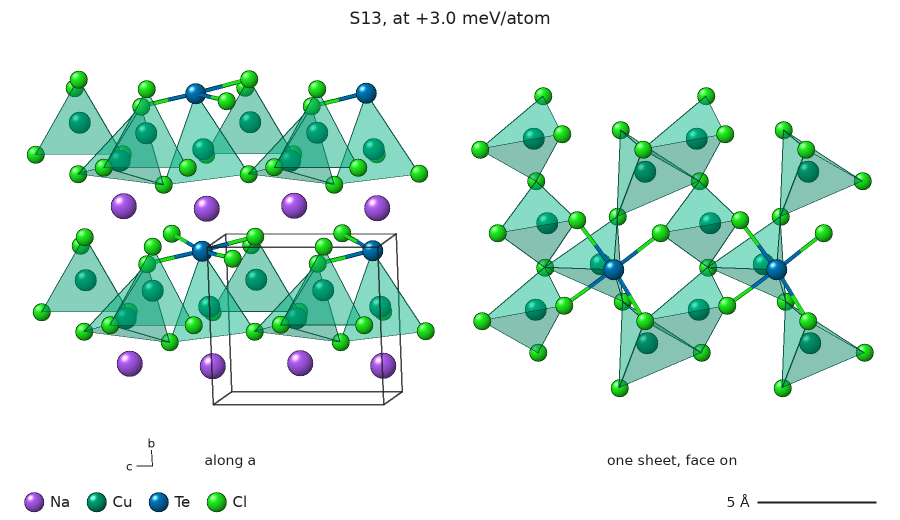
S13, at +3.0 meV/atom, seen along a (left) and as one sheet, face on (right), with its conventional cell outlined. Polyhedra are drawn round Cu, and the bonds of Na are left out.

S14, with 60 atoms in the cell that was calculated:
P1; a 7.317, b 10.779, c 17.362, α 91.4, β 91.5, γ 90.2
Na 0.979 0.564 0.165
Na 0.417 0.331 0.057
Na 0.006 0.056 0.424
Na 0.458 0.817 0.299
Na 0.057 0.577 0.652
Na 0.484 0.301 0.544
Na 0.990 0.071 0.908
Na 0.404 0.821 0.812
Cu 0.788 0.349 0.781
Cu 0.488 0.639 0.050
Cu 0.931 0.514 0.964
Cu 0.223 0.349 0.822
Cu 0.708 0.850 0.061
Cu 0.497 0.126 0.294
Cu 0.957 0.015 0.215
Cu 0.202 0.814 0.069
Cu 0.693 0.358 0.301
Cu 0.399 0.629 0.480
Cu 0.930 0.498 0.458
Cu 0.195 0.311 0.324
Cu 0.641 0.689 0.592
Cu 0.445 0.147 0.828
Cu 0.050 0.124 0.677
Cu 0.300 0.929 0.602
Te 0.903 0.683 0.870
Te 0.922 0.183 0.120
Te 0.919 0.684 0.376
Te 0.734 0.036 0.663
Cl 0.133 0.841 0.945
Cl 0.722 0.059 0.025
Cl 0.463 0.322 0.899
Cl 0.204 0.539 0.041
Cl 0.942 0.320 0.897
Cl 0.196 0.119 0.047
Cl 0.600 0.759 0.944
Cl 0.716 0.493 0.060
Cl 0.143 0.339 0.198
Cl 0.701 0.566 0.273
Cl 0.458 0.806 0.142
Cl 0.223 0.016 0.295
Cl 0.947 0.817 0.147
Cl 0.193 0.621 0.305
Cl 0.603 0.246 0.189
Cl 0.739 0.992 0.311
Cl 0.116 0.813 0.466
Cl 0.713 0.087 0.524
Cl 0.460 0.294 0.387
Cl 0.226 0.486 0.524
Cl 0.928 0.307 0.389
Cl 0.218 0.108 0.561
Cl 0.598 0.767 0.448
Cl 0.745 0.494 0.565
Cl 0.083 0.336 0.705
Cl 0.708 0.561 0.774
Cl 0.380 0.755 0.652
Cl 0.207 0.029 0.780
Cl 0.875 0.818 0.641
Cl 0.185 0.608 0.805
Cl 0.588 0.249 0.697
Cl 0.692 0.002 0.816
Na has 5 or 6 Cl at 2.71–3.20 Å (uncounted ones from 3.27); Cu has 2 to 4 Te/Cl at 2.15–2.66 Å; Te–Cl contacts of 2.47–2.74 Å.
Volume 22.81 Å³/atom. Energy +3.0 meV/atom.
By those neighbours, the Na polyhedra share corners and edges with one another and form sheets; the Cu polyhedra share corners and edges with one another and form sheets. All the bonds between cations and anions together form a three-dimensional network.

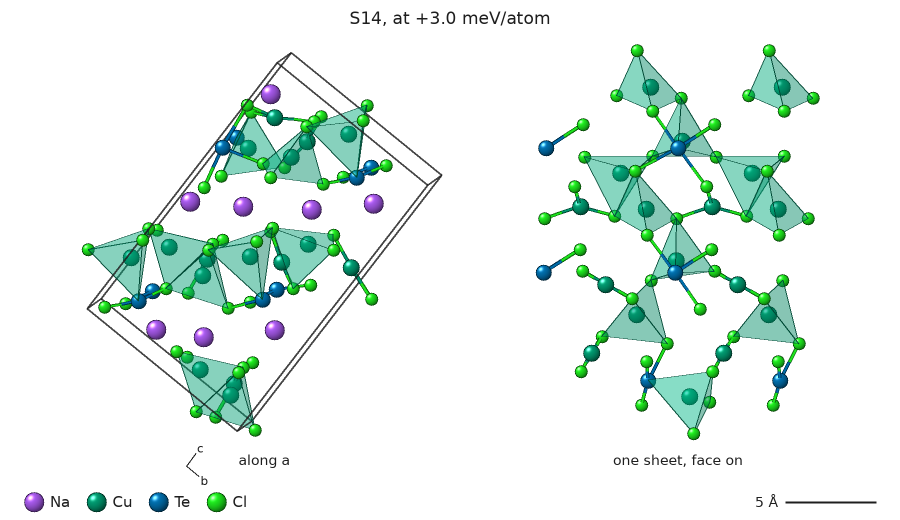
S14, at +3.0 meV/atom, seen along a (left) and as one sheet, face on (right), with its conventional cell outlined. Polyhedra are drawn round Cu where four to nine neighbours enclose it, and the bonds of Na are left out.

S15, with 30 atoms in the cell that was calculated:
P1; a 6.827, b 7.031, c 14.547, α 88.3, β 89.0, γ 78.4
Na 0.163 0.745 0.026
Na 0.632 0.762 0.274
Na 0.135 0.732 0.505
Na 0.618 0.749 0.784
Cu 0.045 0.257 0.163
Cu 0.387 0.385 0.272
Cu 0.616 0.386 0.028
Cu 0.893 0.234 0.352
Cu 0.933 0.229 0.644
Cu 0.185 0.475 0.719
Cu 0.601 0.373 0.533
Cu 0.160 0.367 0.899
Te 0.614 0.032 0.040
Te 0.567 0.030 0.552
Cl 0.277 0.066 0.455
Cl 0.919 0.970 0.150
Cl 0.977 0.480 0.283
Cl 0.452 0.536 0.398
Cl 0.947 0.447 0.031
Cl 0.822 0.958 0.396
Cl 0.381 0.100 0.205
Cl 0.454 0.583 0.145
Cl 0.317 0.044 0.933
Cl 0.910 0.919 0.663
Cl 0.918 0.409 0.786
Cl 0.421 0.531 0.901
Cl 0.915 0.454 0.532
Cl 0.837 0.940 0.908
Cl 0.374 0.080 0.694
Cl 0.416 0.586 0.644
Na has 6 Cl at 2.71–3.18 Å; Cu has 2 to 4 Te/Cl at 2.15–2.49 Å; Te–Cl contacts of 2.42–2.61 Å.
Volume 22.79 Å³/atom. Energy +3.0 meV/atom.
By those neighbours, the Na polyhedra share corners with one another and form sheets; the Cu polyhedra share corners with one another and form sheets. All the bonds between cations and anions together form a three-dimensional network.

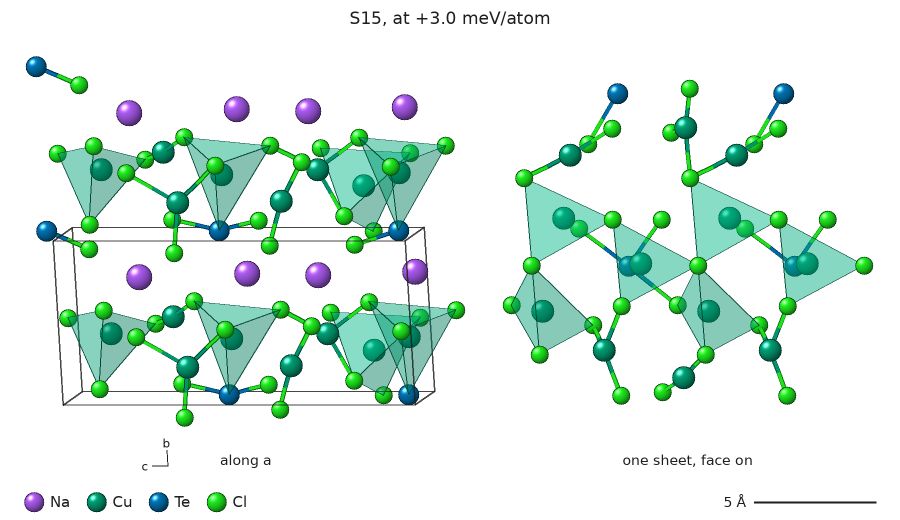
S15, at +3.0 meV/atom, seen along a (left) and as one sheet, face on (right), with its conventional cell outlined. Polyhedra are drawn round Cu where four to nine neighbours enclose it, and the bonds of Na are left out.

S16, with 45 atoms in the cell that was calculated:
P1; a 7.242, b 10.814, c 14.033, α 68.4, β 89.5, γ 89.4
Na 0.993 0.541 0.803
Na 0.429 0.724 0.943
Na 0.986 0.207 0.466
Na 0.427 0.384 0.619
Na 0.966 0.895 0.126
Na 0.432 0.053 0.277
Cu 0.695 0.500 0.221
Cu 0.479 0.398 0.959
Cu 0.935 0.467 0.066
Cu 0.197 0.577 0.250
Cu 0.678 0.190 0.926
Cu 0.477 0.077 0.596
Cu 0.931 0.133 0.728
Cu 0.191 0.160 0.888
Cu 0.682 0.855 0.594
Cu 0.474 0.725 0.295
Cu 0.931 0.797 0.396
Cu 0.183 0.821 0.568
Te 0.919 0.231 0.183
Te 0.902 0.898 0.846
Te 0.888 0.564 0.516
Cl 0.122 0.149 0.074
Cl 0.688 0.959 0.973
Cl 0.452 0.644 0.157
Cl 0.211 0.512 0.969
Cl 0.941 0.633 0.143
Cl 0.190 0.933 0.948
Cl 0.604 0.205 0.088
Cl 0.716 0.550 0.937
Cl 0.124 0.807 0.744
Cl 0.696 0.622 0.647
Cl 0.423 0.307 0.829
Cl 0.209 0.175 0.632
Cl 0.922 0.282 0.817
Cl 0.187 0.593 0.615
Cl 0.607 0.872 0.754
Cl 0.709 0.216 0.600
Cl 0.111 0.467 0.412
Cl 0.696 0.285 0.319
Cl 0.424 0.959 0.494
Cl 0.201 0.841 0.294
Cl 0.925 0.947 0.485
Cl 0.195 0.252 0.282
Cl 0.589 0.540 0.431
Cl 0.707 0.881 0.269
Na has 5 or 6 Cl at 2.71–2.97 Å; Cu has 3 or 4 Te/Cl at 2.22–2.66 Å; Te–Cl contacts of 2.50–2.73 Å.
Volume 22.71 Å³/atom. Energy +3.1 meV/atom.
By those neighbours, the Na polyhedra share corners with one another and form sheets; the Cu polyhedra share corners and edges with one another and form sheets. All the bonds between cations and anions together form a three-dimensional network.

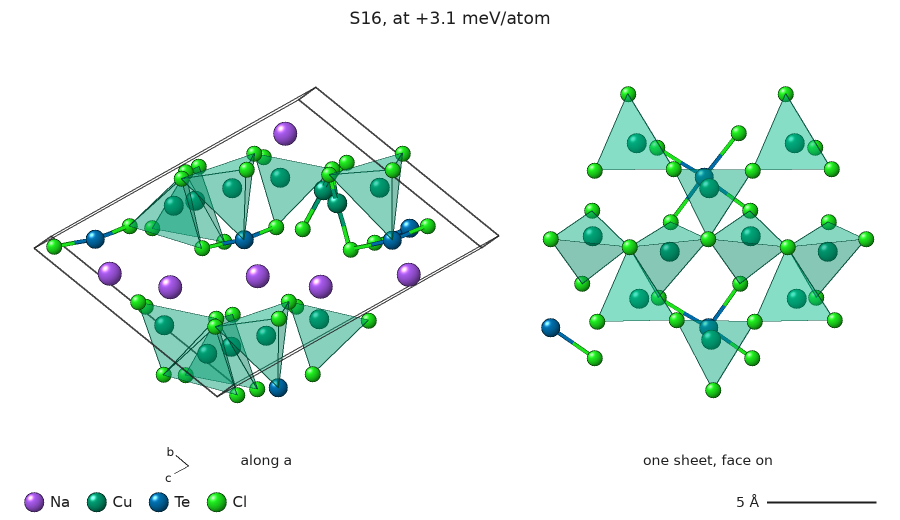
S16, at +3.1 meV/atom, seen along a (left) and as one sheet, face on (right), with its conventional cell outlined. Polyhedra are drawn round Cu where four to nine neighbours enclose it, and the bonds of Na are left out.

S17, with 60 atoms in the cell that was calculated:
P21; a 9.931, b 13.749, c 10.063, α 90.0, β 93.1, γ 90.0
Na 2a 0.556 0.472 0.782
Na 2a 0.544 0.468 0.327
Na 2a 0.061 0.468 0.289
Na 2a 0.052 0.490 0.833
Cu 2a 0.654 0.808 0.378
Cu 2a 0.756 0.295 0.492
Cu 2a 0.284 0.224 0.278
Cu 2a 0.029 0.241 0.539
Cu 2a 0.409 0.726 0.914
Cu 2a 0.152 0.815 0.879
Cu 2a 0.259 0.295 0.981
Cu 2a 0.867 0.260 0.853
Te 2a 0.247 0.119 0.926
Te 2a 0.271 0.618 0.554
Cl 2a 0.196 0.898 0.686
Cl 2a 0.298 0.401 0.806
Cl 2a 0.447 0.863 0.444
Cl 2a 0.007 0.584 0.510
Cl 2a 0.306 0.146 0.690
Cl 2a 0.692 0.077 0.681
Cl 2a 0.521 0.628 0.603
Cl 2a 0.805 0.823 0.569
Cl 2a 0.576 0.825 0.842
Cl 2a 0.921 0.348 0.664
Cl 2a 0.213 0.655 0.815
Cl 2a 0.494 0.085 0.985
Cl 2a 0.944 0.865 0.948
Cl 2a 0.201 0.084 0.185
Cl 2a 0.019 0.623 0.114
Cl 2a 0.312 0.835 0.067
Na has 5 or 6 Cl at 2.71–2.88 Å; Cu has 3 or 4 Te/Cl at 2.22–2.59 Å; Te–Cl contacts of 2.48–2.76 Å.
Volume 22.87 Å³/atom. Energy +3.2 meV/atom.
By those neighbours, the Na polyhedra share corners with one another and form sheets; the Cu polyhedra share corners and edges with one another and form sheets. All the bonds between cations and anions together form a three-dimensional network.

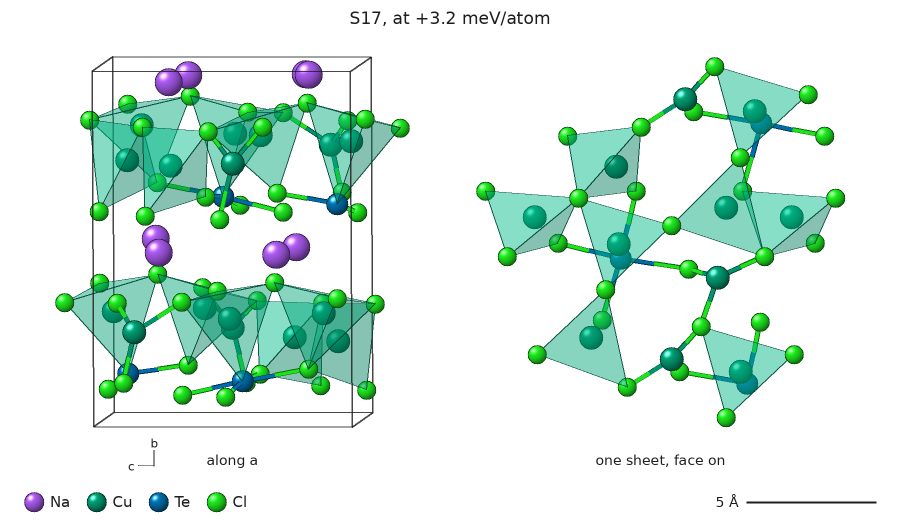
S17, at +3.2 meV/atom, seen along a (left) and as one sheet, face on (right), with its conventional cell outlined. Polyhedra are drawn round Cu where four to nine neighbours enclose it, and the bonds of Na are left out.

S18, with 60 atoms in the cell that was calculated:
P1; a 7.292, b 10.784, c 17.369, α 91.3, β 90.6, γ 90.4
Na 0.987 0.556 0.159
Na 0.418 0.309 0.057
Na 0.001 0.043 0.423
Na 0.459 0.803 0.293
Na 0.037 0.553 0.656
Na 0.456 0.291 0.553
Na 0.989 0.047 0.909
Na 0.407 0.803 0.812
Cu 0.723 0.332 0.808
Cu 0.487 0.620 0.049
Cu 0.936 0.495 0.963
Cu 0.217 0.332 0.817
Cu 0.698 0.835 0.061
Cu 0.490 0.116 0.291
Cu 0.948 0.002 0.216
Cu 0.195 0.880 0.078
Cu 0.681 0.382 0.329
Cu 0.402 0.618 0.479
Cu 0.922 0.487 0.454
Cu 0.203 0.296 0.320
Cu 0.641 0.673 0.592
Cu 0.446 0.127 0.826
Cu 0.056 0.109 0.676
Cu 0.303 0.911 0.602
Te 0.913 0.665 0.870
Te 0.903 0.171 0.123
Te 0.917 0.675 0.373
Te 0.739 0.022 0.662
Cl 0.135 0.818 0.947
Cl 0.708 0.047 0.028
Cl 0.458 0.304 0.896
Cl 0.210 0.512 0.036
Cl 0.950 0.299 0.896
Cl 0.194 0.093 0.048
Cl 0.606 0.742 0.943
Cl 0.716 0.475 0.058
Cl 0.136 0.326 0.197
Cl 0.693 0.558 0.266
Cl 0.437 0.787 0.136
Cl 0.218 0.003 0.292
Cl 0.938 0.808 0.145
Cl 0.192 0.609 0.301
Cl 0.606 0.238 0.191
Cl 0.731 0.981 0.313
Cl 0.109 0.801 0.462
Cl 0.714 0.080 0.526
Cl 0.456 0.275 0.391
Cl 0.215 0.480 0.520
Cl 0.934 0.292 0.390
Cl 0.220 0.085 0.556
Cl 0.597 0.757 0.445
Cl 0.732 0.478 0.560
Cl 0.119 0.317 0.695
Cl 0.718 0.541 0.773
Cl 0.379 0.738 0.652
Cl 0.207 0.010 0.780
Cl 0.877 0.801 0.638
Cl 0.196 0.587 0.805
Cl 0.600 0.235 0.698
Cl 0.694 0.985 0.817
Na has 6 or 7 Cl at 2.70–3.21 Å; Cu has 2 to 4 Te/Cl at 2.14–2.50 Å; Te–Cl contacts of 2.45–2.75 Å.
Volume 22.75 Å³/atom. Energy +3.2 meV/atom.
By those neighbours, the Na polyhedra share corners and edges with one another and form sheets; the Cu polyhedra share corners and edges with one another and form sheets. All the bonds between cations and anions together form a three-dimensional network.

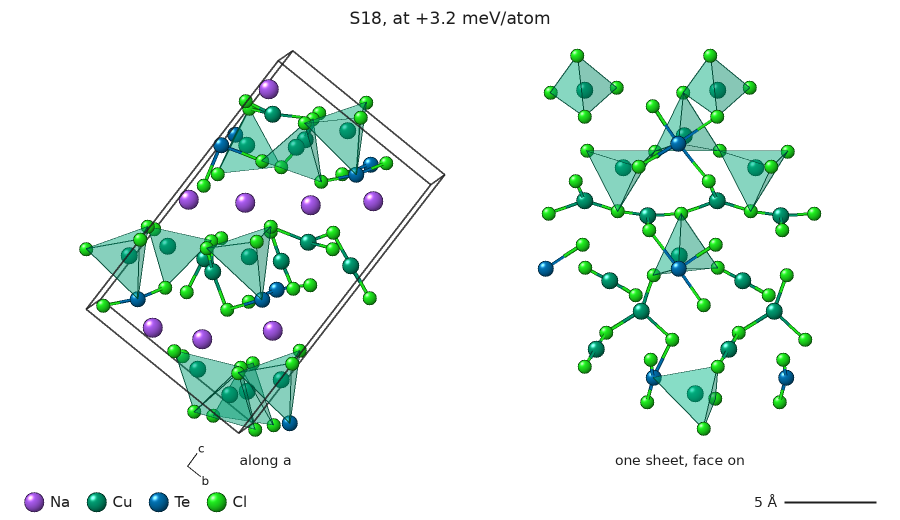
S18, at +3.2 meV/atom, seen along a (left) and as one sheet, face on (right), with its conventional cell outlined. Polyhedra are drawn round Cu where four to nine neighbours enclose it, and the bonds of Na are left out.

S19, with 15 atoms in the cell that was calculated:
P1; a 6.827, b 7.074, c 7.297, α 89.8, β 89.3, γ 76.9
Na 0.891 0.265 0.033
Na 0.446 0.234 0.589
Cu 0.983 0.750 0.313
Cu 0.735 0.567 0.523
Cu 0.441 0.616 0.070
Cu 0.959 0.691 0.803
Te 0.428 0.968 0.096
Cl 0.737 0.965 0.875
Cl 0.118 0.029 0.304
Cl 0.093 0.526 0.556
Cl 0.610 0.477 0.801
Cl 0.112 0.550 0.071
Cl 0.214 0.050 0.821
Cl 0.652 0.893 0.407
Cl 0.608 0.403 0.294
Na has 6 Cl at 2.72–3.21 Å; Cu has 3 or 4 Te/Cl at 2.22–2.48 Å; Te–Cl contacts of 2.49–2.73 Å.
Volume 22.89 Å³/atom. Energy +3.2 meV/atom.

S20, with 60 atoms in the cell that was calculated:
P1; a 7.274, b 13.601, c 13.797, α 89.8, β 88.8, γ 86.1
Na 0.240 0.857 0.747
Na 0.748 0.625 0.246
Na 0.353 0.621 0.015
Na 0.638 0.872 0.507
Na 0.258 0.360 0.744
Na 0.745 0.131 0.250
Na 0.356 0.105 0.011
Na 0.622 0.376 0.510
Cu 0.327 0.688 0.414
Cu 0.528 0.637 0.593
Cu 0.698 0.865 0.152
Cu 0.672 0.800 0.917
Cu 0.021 0.545 0.486
Cu 0.835 0.504 0.006
Cu 0.639 0.585 0.778
Cu 0.350 0.914 0.282
Cu 0.331 0.184 0.414
Cu 0.403 0.124 0.620
Cu 0.580 0.366 0.122
Cu 0.670 0.301 0.914
Cu 0.092 0.983 0.488
Cu 0.894 0.003 0.987
Cu 0.639 0.077 0.788
Cu 0.333 0.419 0.296
Te 0.041 0.874 0.219
Te 0.964 0.611 0.731
Te 0.040 0.368 0.228
Te 0.947 0.117 0.723
Cl 0.055 0.716 0.311
Cl 0.490 0.981 0.674
Cl 0.489 0.510 0.176
Cl 0.957 0.766 0.838
Cl 0.325 0.766 0.565
Cl 0.678 0.725 0.071
Cl 0.323 0.520 0.432
Cl 0.827 0.682 0.551
Cl 0.626 0.972 0.925
Cl 0.177 0.804 0.070
Cl 0.024 0.538 0.119
Cl 0.107 0.516 0.866
Cl 0.964 0.943 0.629
Cl 0.861 0.975 0.374
Cl 0.450 0.715 0.840
Cl 0.541 0.777 0.330
Cl 0.048 0.216 0.327
Cl 0.492 0.491 0.666
Cl 0.519 0.004 0.173
Cl 0.944 0.273 0.820
Cl 0.306 0.266 0.566
Cl 0.690 0.226 0.067
Cl 0.362 0.015 0.422
Cl 0.810 0.194 0.577
Cl 0.605 0.474 0.917
Cl 0.197 0.292 0.086
Cl 0.028 0.046 0.124
Cl 0.128 0.016 0.870
Cl 0.982 0.451 0.633
Cl 0.837 0.474 0.373
Cl 0.448 0.213 0.841
Cl 0.535 0.281 0.336
Na has 6 or 7 Cl at 2.70–3.16 Å; Cu has 2 to 4 Te/Cl at 2.14–2.69 Å (uncounted ones from 2.75); Te–Cl contacts of 2.43–2.75 Å.
Volume 22.69 Å³/atom. Energy +3.3 meV/atom.

S21, with 30 atoms in the cell that was calculated:
P1; a 6.773, b 7.304, c 13.848, α 87.1, β 89.6, γ 86.0
Na 0.292 0.732 0.269
Na 0.729 0.248 0.763
Na 0.757 0.642 0.996
Na 0.254 0.378 0.505
Cu 0.636 0.649 0.597
Cu 0.730 0.459 0.413
Cu 0.247 0.418 0.883
Cu 0.400 0.309 0.100
Cu 0.910 0.987 0.521
Cu 0.987 0.152 0.006
Cu 0.839 0.347 0.231
Cu 0.150 0.671 0.717
Te 0.249 0.959 0.784
Te 0.785 0.021 0.279
Cl 0.561 0.943 0.693
Cl 0.026 0.490 0.343
Cl 0.955 0.509 0.831
Cl 0.472 0.022 0.173
Cl 0.481 0.668 0.442
Cl 0.531 0.317 0.940
Cl 0.961 0.682 0.576
Cl 0.630 0.164 0.454
Cl 0.053 0.382 0.090
Cl 0.389 0.808 0.932
Cl 0.903 0.976 0.894
Cl 0.973 0.881 0.146
Cl 0.108 0.006 0.375
Cl 0.039 0.166 0.636
Cl 0.571 0.533 0.170
Cl 0.428 0.467 0.680
Na has 6 or 7 Cl at 2.71–3.20 Å; Cu has 2 to 4 Te/Cl at 2.15–2.61 Å; Te–Cl contacts of 2.44–2.78 Å.
Volume 22.75 Å³/atom. Energy +3.3 meV/atom.
By those neighbours, the Na polyhedra share corners and edges with one another and form a three-dimensional network; the Cu polyhedra share corners with one another and form a three-dimensional network. All the bonds between cations and anions together form a three-dimensional network.

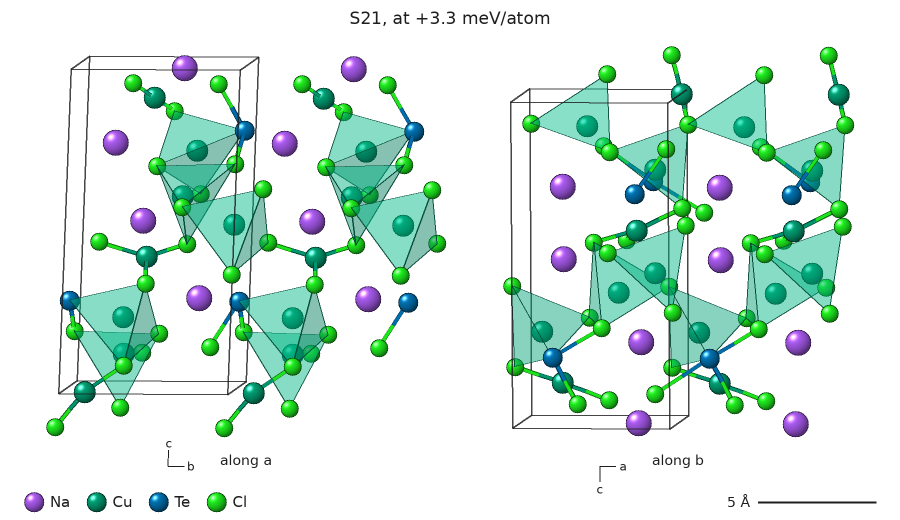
S21, at +3.3 meV/atom, seen along a (left) and along b (right), with its conventional cell outlined. Polyhedra are drawn round Cu where four to nine neighbours enclose it, and the bonds of Na are left out.

S22, with 30 atoms in the cell that was calculated:
P1; a 6.744, b 7.351, c 14.170, α 99.3, β 96.4, γ 92.1
Na 0.819 0.448 0.971
Na 0.246 0.178 0.472
Na 0.344 0.993 0.004
Na 0.749 0.700 0.493
Cu 0.693 0.026 0.340
Cu 0.697 0.883 0.827
Cu 0.383 0.343 0.797
Cu 0.308 0.606 0.299
Cu 0.209 0.677 0.785
Cu 0.887 0.813 0.216
Cu 0.051 0.114 0.731
Cu 0.763 0.363 0.305
Te 0.345 0.554 0.123
Te 0.282 0.647 0.615
Cl 0.605 0.858 0.661
Cl 0.490 0.410 0.387
Cl 0.558 0.167 0.889
Cl 0.461 0.891 0.402
Cl 0.515 0.671 0.892
Cl 0.117 0.272 0.084
Cl 0.474 0.369 0.645
Cl 0.976 0.429 0.557
Cl 0.565 0.877 0.155
Cl 0.982 0.130 0.308
Cl 0.044 0.399 0.814
Cl 0.976 0.641 0.334
Cl 0.041 0.922 0.851
Cl 0.039 0.755 0.077
Cl 0.643 0.361 0.140
Cl 0.074 0.950 0.586
Na has 6 or 7 Te/Cl at 2.69–3.69 Å (uncounted ones from 3.49); Cu has 2 to 4 Te/Cl at 2.17–2.63 Å (uncounted ones from 2.71); Te–Cl contacts of 2.49–2.74 Å.
Volume 22.93 Å³/atom. Energy +3.4 meV/atom.

S23, with 15 atoms in the cell that was calculated:
P1; a 6.927, b 7.188, c 7.482, α 74.7, β 75.1, γ 69.6
Na 0.268 0.338 0.753
Na 0.697 0.621 0.588
Cu 0.896 0.949 0.774
Cu 0.404 0.866 0.073
Cu 0.197 0.215 0.330
Cu 0.783 0.074 0.183
Te 0.300 0.548 0.204
Cl 0.524 0.943 0.305
Cl 0.079 0.146 0.096
Cl 0.071 0.704 0.496
Cl 0.583 0.393 0.401
Cl 0.006 0.216 0.624
Cl 0.003 0.672 0.999
Cl 0.552 0.387 0.931
Cl 0.564 0.942 0.772
Na has 6 or 7 Cl at 2.72–3.17 Å; Cu has 2 to 4 Te/Cl at 2.19–2.60 Å; Te–Cl contacts of 2.52–2.65 Å.
Volume 22.08 Å³/atom. Energy +3.5 meV/atom.

S24, with 60 atoms in the cell that was calculated:
P1; a 9.563, b 10.366, c 13.788, α 89.5, β 89.0, γ 86.2
Na 0.278 0.986 0.730
Na 0.724 0.013 0.231
Na 0.556 0.802 0.998
Na 0.453 0.195 0.492
Na 0.774 0.486 0.734
Na 0.232 0.513 0.234
Na 0.054 0.300 0.997
Na 0.952 0.694 0.496
Cu 0.460 0.851 0.394
Cu 0.601 0.833 0.610
Cu 0.403 0.168 0.112
Cu 0.540 0.143 0.895
Cu 0.464 0.573 0.469
Cu 0.437 0.451 0.978
Cu 0.760 0.908 0.777
Cu 0.237 0.090 0.275
Cu 0.972 0.356 0.394
Cu 0.098 0.334 0.607
Cu 0.914 0.666 0.110
Cu 0.037 0.648 0.898
Cu 0.960 0.076 0.474
Cu 0.035 0.914 0.972
Cu 0.252 0.409 0.770
Cu 0.739 0.593 0.279
Te 0.117 0.903 0.213
Te 0.882 0.098 0.716
Te 0.633 0.401 0.213
Te 0.381 0.597 0.712
Cl 0.287 0.750 0.310
Cl 0.285 0.235 0.660
Cl 0.724 0.766 0.165
Cl 0.715 0.251 0.817
Cl 0.414 0.932 0.556
Cl 0.591 0.069 0.056
Cl 0.643 0.695 0.420
Cl 0.744 0.116 0.555
Cl 0.341 0.289 0.910
Cl 0.254 0.888 0.051
Cl 0.949 0.052 0.112
Cl 0.554 0.580 0.860
Cl 0.052 0.949 0.614
Cl 0.432 0.407 0.362
Cl 0.524 0.942 0.824
Cl 0.473 0.053 0.320
Cl 0.792 0.250 0.310
Cl 0.788 0.734 0.666
Cl 0.214 0.268 0.165
Cl 0.210 0.752 0.810
Cl 0.909 0.433 0.556
Cl 0.103 0.568 0.055
Cl 0.141 0.191 0.417
Cl 0.246 0.616 0.553
Cl 0.852 0.804 0.918
Cl 0.781 0.392 0.066
Cl 0.458 0.564 0.111
Cl 0.062 0.084 0.857
Cl 0.553 0.447 0.614
Cl 0.932 0.912 0.360
Cl 0.021 0.447 0.825
Cl 0.977 0.556 0.322
Na has 6 or 7 Cl at 2.69–3.33 Å; Cu has 2 to 4 Te/Cl at 2.14–2.50 Å; Te–Cl contacts of 2.45–2.70 Å.
Volume 22.73 Å³/atom. Energy +3.5 meV/atom.
By those neighbours, the Na polyhedra share corners and edges with one another and form a three-dimensional network; the Cu polyhedra share corners with one another and form sheets. All the bonds between cations and anions together form a three-dimensional network.

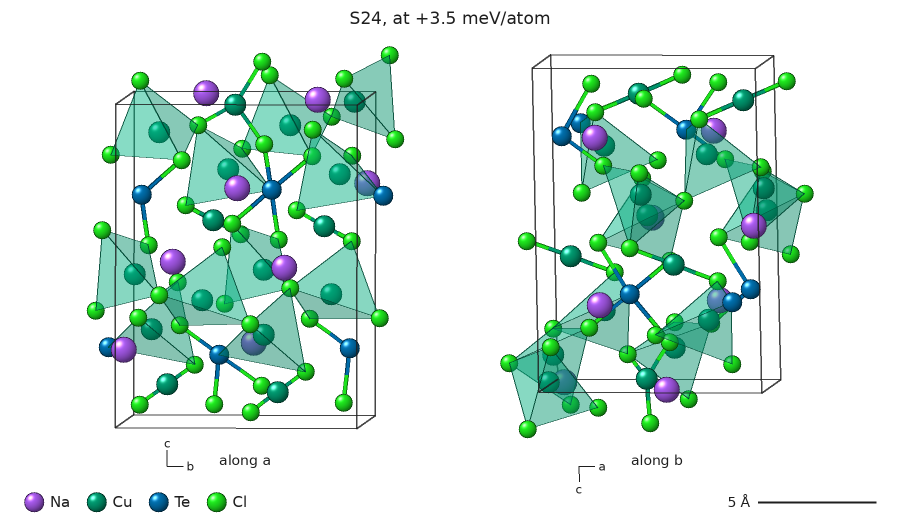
S24, at +3.5 meV/atom, seen along a (left) and along b (right), with its conventional cell outlined. Polyhedra are drawn round Cu where four to nine neighbours enclose it, and the bonds of Na are left out.

The lowest state's formation energy from the elements is -0.920 eV per atom. It lies at +41.0 meV/atom against the lowest mixture of the competing phases that were tried. At 0 K in this potential, Na2Cu4TeCl8 is unstable against decomposition into CuCl2, NaCl, CuTe2Cl and CuCl. In this potential, at 100, 200, 300 and 450 K Na2Cu4TeCl8 is unstable, and would split into CuCl, CuTe2Cl, NaCl and TeCl4; at 600, 750 and 900 K it is unstable, and would split into CuCl, CuTe2Cl, NaCl and TeCl4 gas.
